# Powder patterns and thermal motion: Ba5VSe4N2, polymorph S1

DFT here is VASP in r²SCAN+rVV10.

The nominal charges in Ba5VSe4N2 are Ba +2, V +4, Se -2 and N -3.

The phonons here are calculated in the learned interatomic potential that was used for the structure search.

A powder pattern is how a laboratory would recognise the phase. The lines' places follow from the cell by Bragg's law, λ = 2d sin θ, and their strengths from the structure factor F = Σ f·exp(−2π² g·U·g)·exp(2πi g·r), summed over the atoms. Here g is the reciprocal vector of length 1/d, r an atom's place, U its tensor of mean square displacements, and f its scattering strength. For X-rays f starts at the atomic number and falls with sin θ/λ, and for neutrons it's a fixed length, which doesn't grow with the atomic number. Both come from standard tables for neutral, natural atoms. The wavelength is set to λ = 1.5406 Å (copper Kα₁) throughout.

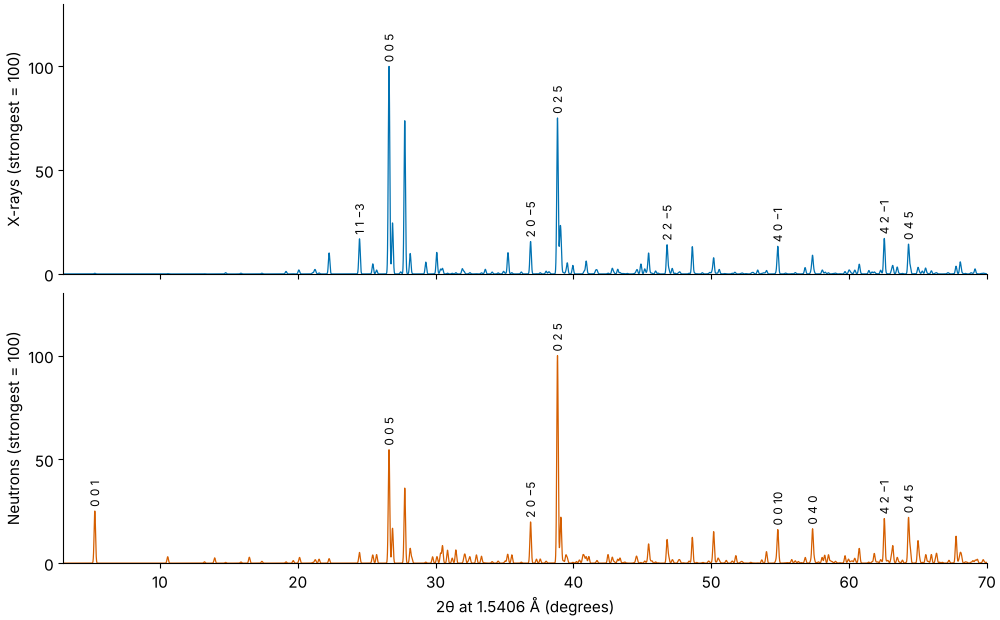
The calculated powder pattern of S1, for X-rays (top) and neutrons (bottom). Lines are given a full width of 0.12°, and some strong peaks are labelled, in the conventional cell of S1, by the reflection that adds the most at their top.

## Polymorph S1

DFT's static cell, in P2_1, has a = 6.657, b = 6.418 and c = 16.663 Å, with α = 90.0°, β = 93.1° and γ = 90.0°. The thermal strain comes from the learned potential's phonons in twelve strained cells. To first order it is the elastic compliance times Σ E·γ/V, where E is a mode's energy with its zero-point part, γ its Grüneisen tensor and V the volume. At 300 K that gives 0.61%, 0.04% and 0.58% along a, b and c. The cell then has a = 6.697, b = 6.421 and c = 16.759 Å, with α = 90.0°, β = 93.2° and γ = 90.0°, which is 1.2% larger in volume. The fractional coordinates are left as DFT's.

### Thermal motion

An atom of mass m has U = Σ E·e·e*/(m·ω²), averaged over the mesh's wave vectors and summed over the branches, where E is a mode's energy with its zero-point part and e the atom's part of its eigenvector. These come from the learned potential's harmonic phonons, on a mesh of 12×12×4. A finite mesh misses a little of the longest waves' motion. At 300 K the distinct sites have the following, in Å², with B = 8π²U for the mean.

| Element and Wyckoff letter | x | y | z | Least U | Middle | Greatest | Mean U | B |
| --- | --- | --- | --- | --- | --- | --- | --- | --- |
| N a | 0.2506 | 0.9639 | 0.1222 | 0.0078 | 0.0145 | 0.0294 | 0.0172 | 1.36 |
| N a | 0.9942 | 0.7350 | 0.9984 | 0.0072 | 0.0125 | 0.0183 | 0.0127 | 1.00 |
| V a | 0.1365 | 0.9808 | 0.0269 | 0.0062 | 0.0081 | 0.0103 | 0.0082 | 0.65 |
| Se a | 0.2715 | 0.4775 | 0.7091 | 0.0098 | 0.0111 | 0.0126 | 0.0112 | 0.88 |
| Se a | 0.3626 | 0.9758 | 0.9043 | 0.0093 | 0.0107 | 0.0219 | 0.0140 | 1.10 |
| Se a | 0.7449 | 0.4776 | 0.5023 | 0.0090 | 0.0120 | 0.0130 | 0.0113 | 0.89 |
| Se a | 0.7851 | 0.9786 | 0.6859 | 0.0089 | 0.0098 | 0.0131 | 0.0106 | 0.84 |
| Ba a | 0.7142 | 0.4777 | 0.3055 | 0.0090 | 0.0111 | 0.0127 | 0.0109 | 0.86 |
| Ba a | 0.7530 | 0.9776 | 0.4927 | 0.0088 | 0.0099 | 0.0117 | 0.0101 | 0.80 |
| Ba a | 0.3446 | 0.4757 | 0.9060 | 0.0109 | 0.0113 | 0.0122 | 0.0114 | 0.90 |
| Ba a | 0.7741 | 0.4795 | 0.7117 | 0.0086 | 0.0106 | 0.0119 | 0.0104 | 0.82 |
| Ba a | 0.8293 | 0.9940 | 0.8752 | 0.0067 | 0.0121 | 0.0200 | 0.0129 | 1.02 |

| T (K) | Mean U of N | Mean U of V | Mean U of Se | Mean U of Ba |
| --- | --- | --- | --- | --- |
| 0 | 0.0047 | 0.0017 | 0.0021 | 0.0016 |
| 100 | 0.0068 | 0.0033 | 0.0044 | 0.0040 |
| 200 | 0.0107 | 0.0056 | 0.0080 | 0.0075 |
| 300 | 0.0150 | 0.0082 | 0.0118 | 0.0112 |
| 400 | 0.0195 | 0.0108 | 0.0156 | 0.0148 |
| 600 | 0.0286 | 0.0160 | 0.0233 | 0.0222 |
| 900 | 0.0425 | 0.0239 | 0.0348 | 0.0332 |

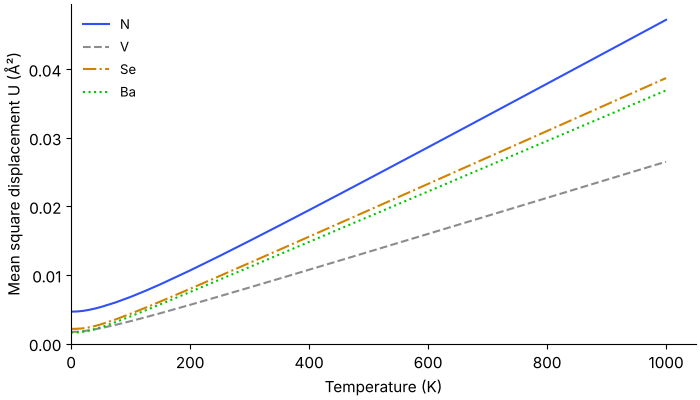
The harmonic mean square displacement along one direction in S1, averaged over directions and over each element's atoms. What remains at 0 K is zero-point motion.

### The strongest X-ray line, worked through

For 0 2 0, d = 3.2103 Å, so 2θ = 27.77° and sin θ/λ = 0.1557 per Å. Each element's sum is over its atoms in the calculated cell of 24, and holds their phases and thermal factors.

| Element | f (electrons) | Sum, real part | Imaginary part |
| --- | --- | --- | --- |
| N | 5.29 | −0.220 | −0.463 |
| V | 18.46 | 1.904 | −0.469 |
| Se | 28.91 | 7.536 | −2.200 |
| Ba | 47.47 | 9.469 | −2.325 |

Adding f times each sum gives |F| = 725.3 electrons. The line's strength is |F|² times the number of equivalent reflections, 2, times the Lorentz and polarisation factor (1 + cos²2θ)/(sin²θ·cos θ) = 31.9. Neutrons have the same form without the factor 1 + cos²2θ.

### Lines

From 2θ = 3.1° to 70°, 193 distinct reflections reach 1% of the strongest for X-rays or for neutrons. These are the 150 strongest. Reflections that overlap are listed apart.

| h k l | d (Å) | 2θ (°) | Equivalents | X-ray F (electrons) | X-ray strength (strongest = 100) | Neutron F (fm) | Neutron strength (strongest = 100) |
| --- | --- | --- | --- | --- | --- | --- | --- |
| 0 0 1 | 16.7333 | 5.28 | 2 | 8.7 | 0.4 | 17.9 | 43.5 |
| 0 0 2 | 8.3666 | 10.57 | 2 | 12.1 | 0.2 | 12.6 | 5.4 |
| 1 0 −1 | 6.3326 | 13.97 | 2 | 6.5 | 0.0 | 15.0 | 4.4 |
| 1 0 −2 | 5.3720 | 16.49 | 2 | 3.6 | 0.0 | 18.7 | 4.9 |
| 1 1 0 | 4.6314 | 19.15 | 4 | 44.8 | 1.7 | 7.2 | 1.1 |
| 1 1 −1 | 4.5086 | 19.67 | 4 | 11.1 | 0.1 | 10.3 | 2.1 |
| 1 1 1 | 4.4198 | 20.07 | 4 | 56.1 | 2.4 | 5.5 | 0.6 |
| 1 0 −3 | 4.4060 | 20.14 | 2 | 35.6 | 0.5 | 21.7 | 4.5 |
| 0 0 4 | 4.1833 | 21.22 | 2 | 76.6 | 2.0 | 11.1 | 1.1 |
| 1 0 3 | 4.1703 | 21.29 | 2 | 71.4 | 1.7 | 16.6 | 2.4 |
| 1 1 −2 | 4.1201 | 21.55 | 4 | 31.4 | 0.6 | 14.1 | 3.3 |
| 1 1 2 | 3.9872 | 22.28 | 4 | 150.5 | 13.7 | 15.5 | 3.8 |
| 1 1 −3 | 3.6329 | 24.48 | 4 | 214.9 | 22.9 | 25.1 | 8.2 |
| 1 1 3 | 3.4973 | 25.45 | 4 | 119.8 | 6.6 | 22.7 | 6.2 |
| 1 0 4 | 3.4607 | 25.72 | 2 | 106.8 | 2.5 | 34.7 | 7.1 |
| 0 0 5 | 3.3467 | 26.61 | 2 | 623.8 | 80.9 | 102.0 | 57.8 |
| 2 0 0 | 3.3435 | 26.64 | 2 | 531.7 | 58.7 | 84.5 | 39.7 |
| 2 0 −1 | 3.3145 | 26.88 | 2 | 404.3 | 33.3 | 73.1 | 29.1 |
| 0 2 0 | 3.2103 | 27.77 | 2 | 725.3 | 100.0 | 110.5 | 62.6 |
| 2 0 −2 | 3.1663 | 28.16 | 2 | 223.2 | 9.2 | 48.0 | 11.5 |
| 1 1 −4 | 3.1659 | 28.16 | 4 | 106.1 | 4.2 | 8.3 | 0.7 |
| 0 2 1 | 3.1528 | 28.28 | 4 | 22.8 | 0.2 | 20.3 | 4.1 |
| 1 1 4 | 3.0464 | 29.29 | 4 | 136.2 | 6.3 | 7.5 | 0.5 |
| 0 2 2 | 2.9973 | 29.78 | 4 | 13.3 | 0.1 | 24.3 | 5.3 |
| 0 1 5 | 2.9677 | 30.09 | 4 | 206.0 | 13.6 | 14.4 | 1.8 |
| 2 1 0 | 2.9655 | 30.11 | 4 | 39.4 | 0.5 | 20.6 | 3.7 |
| 2 0 −3 | 2.9411 | 30.37 | 2 | 135.6 | 2.9 | 42.8 | 7.9 |
| 1 0 5 | 2.9281 | 30.51 | 2 | 151.9 | 3.6 | 58.0 | 14.4 |
| 2 1 1 | 2.8955 | 30.86 | 4 | 20.4 | 0.1 | 20.8 | 3.6 |
| 1 2 0 | 2.8941 | 30.87 | 4 | 35.3 | 0.4 | 29.4 | 7.3 |
| 1 2 −1 | 2.8634 | 31.21 | 4 | 38.3 | 0.4 | 22.6 | 4.2 |
| 1 2 1 | 2.8402 | 31.47 | 4 | 25.9 | 0.2 | 34.3 | 9.5 |
| 2 0 3 | 2.7996 | 31.94 | 2 | 155.0 | 3.4 | 4.0 | 0.1 |
| 0 0 6 | 2.7889 | 32.07 | 2 | 108.5 | 1.6 | 32.7 | 4.2 |
| 0 2 3 | 2.7824 | 32.14 | 4 | 10.5 | 0.0 | 27.4 | 5.9 |
| 1 2 −2 | 2.7557 | 32.46 | 4 | 27.1 | 0.2 | 19.3 | 2.8 |
| 2 1 2 | 2.7525 | 32.50 | 4 | 49.9 | 0.7 | 19.5 | 2.9 |
| 1 2 2 | 2.7149 | 32.97 | 4 | 21.2 | 0.1 | 30.4 | 6.9 |
| 2 0 −4 | 2.6860 | 33.33 | 2 | 75.4 | 0.7 | 39.9 | 5.8 |
| 1 1 5 | 2.6641 | 33.61 | 4 | 109.5 | 3.0 | 4.9 | 0.2 |
| 1 2 −3 | 2.5946 | 34.54 | 4 | 54.3 | 0.7 | 15.9 | 1.7 |
| 2 1 3 | 2.5663 | 34.93 | 4 | 85.2 | 1.7 | 4.3 | 0.1 |
| 0 1 6 | 2.5580 | 35.05 | 4 | 40.4 | 0.4 | 16.5 | 1.8 |
| 0 2 4 | 2.5468 | 35.21 | 4 | 54.2 | 0.7 | 23.7 | 3.7 |
| 1 2 3 | 2.5439 | 35.25 | 4 | 50.6 | 0.6 | 18.8 | 2.3 |
| 2 0 4 | 2.5434 | 35.26 | 2 | 336.7 | 12.9 | 25.8 | 2.2 |
| 1 0 6 | 2.5244 | 35.53 | 2 | 85.6 | 0.8 | 46.3 | 6.9 |
| 2 0 −5 | 2.4343 | 36.90 | 2 | 451.0 | 20.9 | 106.1 | 34.0 |
| 1 2 −4 | 2.4074 | 37.32 | 4 | 25.6 | 0.1 | 23.7 | 3.3 |
| 0 0 7 | 2.3905 | 37.60 | 2 | 89.0 | 0.8 | 34.4 | 3.5 |
| 2 1 4 | 2.3647 | 38.02 | 4 | 97.1 | 1.8 | 16.8 | 1.6 |
| 0 2 5 | 2.3167 | 38.84 | 4 | 570.2 | 59.7 | 134.8 | 100.0 |
| 2 2 0 | 2.3157 | 38.86 | 4 | 488.0 | 43.7 | 117.5 | 75.9 |
| 2 2 −1 | 2.3060 | 39.03 | 4 | 343.2 | 21.4 | 36.7 | 7.3 |
| 2 0 5 | 2.3019 | 39.10 | 2 | 457.8 | 19.0 | 114.0 | 35.3 |
| 1 0 −7 | 2.2919 | 39.28 | 2 | 98.6 | 0.9 | 27.1 | 2.0 |
| 2 2 1 | 2.2819 | 39.46 | 4 | 88.2 | 1.4 | 34.6 | 6.4 |
| 2 1 −5 | 2.2762 | 39.56 | 4 | 200.3 | 7.1 | 27.1 | 3.9 |
| 2 2 −2 | 2.2543 | 39.96 | 4 | 179.7 | 5.6 | 11.2 | 0.7 |
| 3 0 0 | 2.2290 | 40.43 | 2 | 26.2 | 0.1 | 30.5 | 2.4 |
| 1 2 −5 | 2.2157 | 40.69 | 4 | 16.0 | 0.0 | 32.9 | 5.5 |
| 1 0 7 | 2.2121 | 40.76 | 2 | 67.1 | 0.4 | 29.2 | 2.2 |
| 2 2 2 | 2.2099 | 40.80 | 4 | 95.7 | 1.5 | 27.0 | 3.7 |
| 2 0 −6 | 2.2030 | 40.93 | 2 | 320.5 | 8.4 | 46.0 | 5.3 |
| 3 0 1 | 2.1935 | 41.12 | 2 | 53.3 | 0.2 | 47.2 | 5.5 |
| 1 2 5 | 2.1634 | 41.72 | 4 | 117.7 | 2.2 | 20.9 | 2.1 |
| 3 0 2 | 2.1246 | 42.52 | 2 | 78.5 | 0.5 | 54.9 | 7.0 |
| 2 2 3 | 2.1100 | 42.82 | 4 | 155.0 | 3.5 | 32.1 | 4.8 |
| 0 0 8 | 2.0917 | 43.22 | 2 | 58.1 | 0.2 | 36.0 | 2.9 |
| 1 1 7 | 2.0915 | 43.22 | 4 | 139.1 | 2.8 | 8.8 | 0.4 |
| 2 1 −6 | 2.0838 | 43.39 | 4 | 76.7 | 0.8 | 27.6 | 3.4 |
| 3 0 3 | 2.0311 | 44.57 | 2 | 50.2 | 0.2 | 42.7 | 3.9 |
| 1 0 −8 | 2.0288 | 44.63 | 2 | 196.4 | 2.6 | 28.9 | 1.8 |
| 3 1 2 | 2.0170 | 44.90 | 4 | 216.8 | 6.2 | 9.1 | 0.4 |
| 3 1 −3 | 2.0053 | 45.18 | 4 | 158.7 | 3.3 | 20.5 | 1.8 |
| 2 2 4 | 1.9936 | 45.46 | 4 | 322.9 | 13.5 | 61.6 | 15.8 |
| 1 3 2 | 1.9727 | 45.97 | 4 | 123.5 | 1.9 | 15.9 | 1.0 |
| 2 2 −5 | 1.9397 | 46.80 | 4 | 394.8 | 18.9 | 68.9 | 18.8 |
| 3 1 3 | 1.9365 | 46.88 | 4 | 53.1 | 0.3 | 26.1 | 2.7 |
| 1 1 −8 | 1.9345 | 46.93 | 4 | 154.5 | 2.9 | 29.4 | 3.4 |
| 1 3 −3 | 1.9251 | 47.17 | 4 | 173.7 | 3.6 | 23.8 | 2.2 |
| 2 1 −7 | 1.9078 | 47.63 | 4 | 73.0 | 0.6 | 22.1 | 1.9 |
| 1 1 8 | 1.8792 | 48.40 | 4 | 64.9 | 0.5 | 21.4 | 1.7 |
| 2 2 5 | 1.8707 | 48.63 | 4 | 400.9 | 17.8 | 76.1 | 21.5 |
| 1 0 −9 | 1.8177 | 50.15 | 2 | 136.8 | 1.0 | 43.0 | 3.3 |
| 2 2 −6 | 1.8165 | 50.18 | 4 | 305.5 | 9.6 | 79.6 | 22.3 |
| 3 2 −2 | 1.8060 | 50.49 | 4 | 39.9 | 0.2 | 33.2 | 3.8 |
| 0 3 5 | 1.8030 | 50.58 | 4 | 166.6 | 2.8 | 14.9 | 0.8 |
| 3 2 −3 | 1.7638 | 51.79 | 4 | 24.5 | 0.1 | 42.8 | 6.1 |
| 1 2 −8 | 1.7150 | 53.38 | 4 | 166.1 | 2.5 | 5.9 | 0.1 |
| 3 2 −4 | 1.7063 | 53.67 | 4 | 60.6 | 0.3 | 29.4 | 2.7 |
| 2 2 −7 | 1.6964 | 54.01 | 4 | 137.3 | 1.6 | 52.3 | 8.6 |
| 1 2 8 | 1.6761 | 54.72 | 4 | 97.8 | 0.8 | 23.4 | 1.7 |
| 0 0 10 | 1.6733 | 54.82 | 2 | 400.3 | 6.8 | 102.9 | 16.1 |
| 4 0 −1 | 1.6727 | 54.84 | 2 | 500.2 | 10.5 | 66.0 | 6.6 |
| 4 0 0 | 1.6718 | 54.87 | 2 | 145.6 | 0.9 | 69.5 | 7.4 |
| 1 0 −10 | 1.6451 | 55.84 | 2 | 65.7 | 0.2 | 45.0 | 3.0 |
| 0 1 10 | 1.6192 | 56.81 | 4 | 218.6 | 3.7 | 27.9 | 2.3 |
| 4 1 −1 | 1.6187 | 56.83 | 4 | 63.1 | 0.3 | 27.1 | 2.1 |
| 2 3 −5 | 1.6073 | 57.27 | 4 | 166.0 | 2.1 | 27.6 | 2.2 |
| 0 4 0 | 1.6052 | 57.36 | 2 | 548.7 | 11.5 | 135.0 | 25.9 |
| 4 1 −2 | 1.6046 | 57.38 | 4 | 31.4 | 0.1 | 27.5 | 2.1 |
| 1 0 10 | 1.6023 | 57.47 | 2 | 191.0 | 1.4 | 39.9 | 2.3 |
| 2 0 9 | 1.5877 | 58.05 | 2 | 206.5 | 1.6 | 56.4 | 4.4 |
| 2 2 −8 | 1.5830 | 58.24 | 4 | 59.0 | 0.3 | 46.9 | 6.1 |
| 3 2 5 | 1.5761 | 58.51 | 4 | 96.5 | 0.7 | 45.7 | 5.8 |
| 4 1 2 | 1.5726 | 58.66 | 4 | 10.6 | 0.0 | 25.8 | 1.8 |
| 1 2 9 | 1.5474 | 59.71 | 4 | 149.0 | 1.5 | 48.2 | 6.2 |
| 2 1 9 | 1.5413 | 59.97 | 4 | 85.3 | 0.5 | 33.2 | 2.9 |
| 3 1 7 | 1.5403 | 60.01 | 4 | 173.3 | 2.1 | 4.1 | 0.0 |
| 2 0 −10 | 1.5310 | 60.42 | 2 | 233.1 | 1.8 | 45.8 | 2.8 |
| 3 1 −8 | 1.5247 | 60.69 | 4 | 130.2 | 1.1 | 31.3 | 2.6 |
| 4 0 4 | 1.5233 | 60.75 | 2 | 412.3 | 5.7 | 89.2 | 10.4 |
| 3 3 2 | 1.5078 | 61.44 | 4 | 181.7 | 2.2 | 7.5 | 0.1 |
| 3 2 6 | 1.4993 | 61.83 | 4 | 117.8 | 0.9 | 52.9 | 7.1 |
| 2 1 −10 | 1.4892 | 62.29 | 4 | 185.9 | 2.2 | 31.5 | 2.5 |
| 0 2 10 | 1.4839 | 62.55 | 4 | 362.5 | 8.2 | 67.6 | 11.4 |
| 4 2 −1 | 1.4834 | 62.57 | 4 | 474.1 | 14.1 | 98.3 | 24.0 |
| 4 2 0 | 1.4828 | 62.60 | 4 | 126.9 | 1.0 | 34.8 | 3.0 |
| 2 2 −9 | 1.4780 | 62.82 | 4 | 30.5 | 0.1 | 29.6 | 2.2 |
| 4 2 −2 | 1.4726 | 63.08 | 4 | 112.2 | 0.8 | 26.7 | 1.8 |
| 1 3 −8 | 1.4724 | 63.09 | 4 | 130.5 | 1.0 | 28.0 | 1.9 |
| 4 0 −6 | 1.4705 | 63.18 | 2 | 402.2 | 5.0 | 103.1 | 13.0 |
| 2 0 10 | 1.4640 | 63.49 | 2 | 333.9 | 3.4 | 51.2 | 3.2 |
| 1 4 4 | 1.4562 | 63.88 | 4 | 78.0 | 0.4 | 32.3 | 2.5 |
| 4 2 2 | 1.4477 | 64.29 | 4 | 49.2 | 0.1 | 28.2 | 1.9 |
| 0 4 5 | 1.4473 | 64.31 | 4 | 432.3 | 11.0 | 91.9 | 20.2 |
| 2 4 0 | 1.4470 | 64.33 | 4 | 367.5 | 8.0 | 75.4 | 13.6 |
| 3 1 8 | 1.4463 | 64.36 | 4 | 35.0 | 0.1 | 28.6 | 1.9 |
| 2 4 −1 | 1.4447 | 64.44 | 4 | 282.2 | 4.7 | 69.8 | 11.6 |
| 1 2 10 | 1.4337 | 65.00 | 4 | 184.9 | 2.0 | 70.9 | 11.8 |
| 4 1 −6 | 1.4334 | 65.01 | 4 | 193.5 | 2.2 | 51.7 | 6.3 |
| 2 4 −2 | 1.4317 | 65.10 | 4 | 147.0 | 1.2 | 43.1 | 4.4 |
| 2 1 10 | 1.4274 | 65.32 | 4 | 178.0 | 1.8 | 13.8 | 0.4 |
| 2 2 9 | 1.4232 | 65.54 | 4 | 187.4 | 2.0 | 23.5 | 1.3 |
| 3 2 7 | 1.4224 | 65.58 | 4 | 175.3 | 1.7 | 49.9 | 5.8 |
| 2 0 −11 | 1.4147 | 65.98 | 2 | 266.3 | 2.0 | 76.5 | 6.7 |
| 2 4 −3 | 1.4090 | 66.28 | 4 | 82.5 | 0.4 | 35.6 | 2.9 |
| 1 4 5 | 1.4075 | 66.36 | 4 | 100.6 | 0.6 | 50.6 | 5.8 |
| 0 4 6 | 1.3912 | 67.24 | 4 | 76.7 | 0.3 | 30.9 | 2.1 |
| 2 2 −10 | 1.3819 | 67.76 | 4 | 230.9 | 2.8 | 77.7 | 13.4 |
| 2 1 −11 | 1.3816 | 67.77 | 4 | 159.0 | 1.3 | 39.7 | 3.5 |
| 4 2 −5 | 1.3812 | 67.79 | 4 | 135.4 | 1.0 | 54.0 | 6.5 |
| 2 4 −4 | 1.3779 | 67.98 | 4 | 42.5 | 0.1 | 32.2 | 2.3 |
| 4 2 4 | 1.3763 | 68.07 | 4 | 376.6 | 7.4 | 55.8 | 6.9 |
| 0 2 11 | 1.3747 | 68.16 | 4 | 91.7 | 0.4 | 42.8 | 4.0 |
| 1 2 −11 | 1.3601 | 68.99 | 4 | 84.8 | 0.4 | 30.7 | 2.0 |
| 2 4 4 | 1.3574 | 69.15 | 4 | 254.5 | 3.3 | 28.6 | 1.8 |
| 1 4 6 | 1.3545 | 69.32 | 4 | 54.6 | 0.2 | 37.9 | 3.1 |
| 3 2 8 | 1.3474 | 69.74 | 4 | 99.7 | 0.5 | 36.6 | 2.9 |

## Limits

As a test, six supercells were drawn from the harmonic phonons' own distribution of displacements, with zero-point motion. This is the rms force that the harmonic constants miss in them, as a share of the whole, at the first of 100, 300 and 600 K where it passes 40%. The test's supercell is smaller than the phonons', and has harmonic constants of its own. A large share need not shift an element's mean frequency much.

| T (K) | All atoms of S1 | N | V | Se | Ba |
| --- | --- | --- | --- | --- | --- |
| 600 | 38% | 41% | 42% | 31% | 34% |

Texture, absorption, anomalous scattering and diffuse scattering are left out. The neutron pattern is the nuclei's alone, with no magnetic lines. For V in S1 42% of the rms force isn't harmonic at 600 K, so that element's motion is rough from there. No separate long-range electric term is added to the phonons, so the splitting of longitudinal from transverse optical modes is missing at Γ and rough near it.
